# Inelastic neutron scattering: Sr4Cu8Si5Se3O24, polymorph S12

The nominal charges in Sr4Cu8Si5Se3O24 are Sr +2, Cu +1, Si +4, Se +4 and O -2.

The phonons here are calculated in the learned interatomic potential that was used for the structure search.

A neutron that creates a phonon loses that phonon's energy, so the scattering at each momentum transfer Q maps the spectrum. For one mode of angular frequency ω and eigenvector e, the strength is |Σ b·exp(−Q·U·Q/2)·(Q·e)/√m|²·(n + 1)·ħ/(2ω). Σ runs over the primitive cell's N atoms, b is the natural element's coherent scattering length in pymatgen's table, U the atom's mean square displacement, m its mass and n the mode's occupation. The dynamical matrix is taken at Q with the atoms' positions in its phases, so e already holds the phase factor through which the atoms interfere. S(Q, E) is the sum of the strengths in an energy bin, averaged over the directions of Q, and divided by N and by the bin's width. Modes under 0.1 THz are left out.

## Polymorph S12

The phonons are the learned potential's, from a supercell of 3168 atoms. In each of 40 shells of Q, 0.25 1/Å thick, 100 vectors were drawn at random. The table gives S(Q, E) in thousandths of fm² per meV and atom, averaged over ranges of Q in 1/Å. Empty rows are skipped. Below the optical modes the scattering comes from few of the vectors, and is the least sure. Warming fills the low modes, but its thermal factor also weakens every one-phonon line, so the warm spectrum can lie under the cold one at high energies.

| Energy (meV) | 20 K, Q 0 to 2 | 20 K, Q 2 to 4 | 20 K, Q 4 to 6 | 20 K, Q 6 to 8 | 20 K, Q 8 to 10 | 300 K, Q 2 to 10 |
| --- | --- | --- | --- | --- | --- | --- |
| 0.0 to 2.6 | 0.5 | 4.8 | 22.4 | 23.9 | 45.6 | 140.6 |
| 2.6 to 5.2 | 1.9 | 21.9 | 69.4 | 128.0 | 169.6 | 334.1 |
| 5.2 to 7.8 | 4.5 | 45.5 | 125.1 | 217.4 | 323.1 | 418.5 |
| 7.8 to 10.5 | 5.7 | 53.3 | 143.5 | 250.5 | 364.2 | 366.9 |
| 10.5 to 13.1 | 5.0 | 41.1 | 110.7 | 191.5 | 284.3 | 235.4 |
| 13.1 to 15.7 | 3.7 | 30.9 | 85.0 | 141.8 | 211.5 | 155.5 |
| 15.7 to 18.3 | 3.6 | 25.5 | 70.7 | 124.5 | 177.6 | 119.0 |
| 18.3 to 20.9 | 3.1 | 22.9 | 65.2 | 108.2 | 162.1 | 97.8 |
| 20.9 to 23.5 | 2.5 | 18.4 | 49.9 | 84.0 | 126.5 | 70.9 |
| 23.5 to 26.1 | 1.5 | 11.2 | 31.3 | 53.6 | 78.9 | 42.2 |
| 26.1 to 28.7 | 1.4 | 12.4 | 32.9 | 57.2 | 83.0 | 42.8 |
| 28.7 to 31.4 | 1.1 | 8.7 | 23.5 | 37.1 | 56.2 | 27.3 |
| 31.4 to 34.0 | 0.8 | 6.3 | 17.3 | 30.2 | 43.9 | 20.4 |
| 34.0 to 36.6 | 0.7 | 5.3 | 14.3 | 25.0 | 37.6 | 16.6 |
| 36.6 to 39.2 | 1.1 | 7.8 | 22.2 | 37.1 | 56.6 | 24.1 |
| 39.2 to 41.8 | 0.7 | 5.1 | 14.5 | 23.4 | 37.7 | 15.6 |
| 41.8 to 44.4 | 0.6 | 4.5 | 12.5 | 20.3 | 32.0 | 13.5 |
| 44.4 to 47.0 | 0.5 | 3.3 | 9.9 | 16.8 | 25.2 | 10.4 |
| 47.0 to 49.6 | 1.0 | 7.3 | 18.7 | 32.2 | 49.2 | 17.9 |
| 49.6 to 52.3 | 0.6 | 4.1 | 10.6 | 17.8 | 27.3 | 10.8 |
| 52.3 to 54.9 | 1.0 | 5.7 | 15.8 | 27.2 | 43.0 | 16.2 |
| 54.9 to 57.5 | 0.9 | 5.1 | 15.0 | 25.5 | 38.1 | 14.4 |
| 57.5 to 60.1 | 0.6 | 3.0 | 8.2 | 13.5 | 21.6 | 8.0 |
| 60.1 to 62.7 | 0.5 | 3.0 | 8.1 | 13.7 | 23.5 | 8.4 |
| 62.7 to 65.3 | 0.9 | 5.2 | 13.8 | 25.1 | 38.4 | 13.7 |
| 65.3 to 67.9 | 0.7 | 3.8 | 10.8 | 18.2 | 28.3 | 10.3 |
| 67.9 to 70.5 | 0.5 | 2.7 | 7.7 | 12.2 | 20.4 | 7.3 |
| 70.5 to 73.2 | 0.3 | 1.4 | 3.8 | 6.5 | 10.6 | 3.7 |
| 73.2 to 75.8 | 0.5 | 2.4 | 6.9 | 11.2 | 19.1 | 6.6 |
| 75.8 to 78.4 | 0.0 | 0.0 | 0.1 | 0.1 | 0.3 | 0.1 |
| 78.4 to 81.0 | 0.2 | 1.0 | 2.9 | 5.1 | 7.7 | 2.9 |
| 83.6 to 86.2 | 0.2 | 0.8 | 2.4 | 4.0 | 6.1 | 2.4 |
| 86.2 to 88.8 | 0.5 | 3.0 | 7.2 | 13.9 | 19.8 | 7.2 |
| 88.8 to 91.4 | 0.2 | 1.9 | 4.1 | 7.8 | 11.5 | 4.0 |
| 91.4 to 94.1 | 0.4 | 2.8 | 6.4 | 12.1 | 17.8 | 6.2 |
| 94.1 to 96.7 | 0.3 | 2.0 | 4.3 | 8.6 | 12.3 | 4.4 |
| 96.7 to 99.3 | 0.1 | 0.3 | 0.7 | 1.5 | 1.9 | 0.8 |
| 99.3 to 101.9 | 0.2 | 1.0 | 2.6 | 5.0 | 7.1 | 2.3 |
| 101.9 to 104.5 | 0.5 | 2.1 | 4.6 | 10.1 | 13.7 | 4.4 |
| 104.5 to 107.1 | 0.1 | 0.7 | 1.6 | 3.3 | 4.1 | 1.7 |
| 107.1 to 109.7 | 0.2 | 1.1 | 2.2 | 4.7 | 6.8 | 2.5 |
| 109.7 to 112.3 | 0.1 | 1.0 | 2.0 | 4.1 | 5.3 | 2.1 |
| 112.3 to 115.0 | 0.2 | 1.3 | 2.4 | 5.4 | 6.9 | 2.8 |
| 115.0 to 117.6 | 0.1 | 0.6 | 1.2 | 2.8 | 3.6 | 1.5 |
| 117.6 to 120.2 | 0.2 | 1.6 | 2.7 | 6.6 | 8.4 | 3.4 |
| 120.2 to 122.8 | 0.1 | 1.0 | 1.6 | 3.5 | 5.0 | 2.0 |
| 122.8 to 125.4 | 0.1 | 0.9 | 1.9 | 4.1 | 5.1 | 2.2 |
| 125.4 to 128.0 | 0.2 | 0.8 | 1.6 | 3.6 | 4.8 | 1.9 |
| 128.0 to 130.6 | 0.2 | 1.3 | 2.3 | 5.2 | 6.5 | 2.7 |
| 130.6 to 133.2 | 0.2 | 1.1 | 1.9 | 4.9 | 5.7 | 2.3 |
| 133.2 to 135.9 | 0.1 | 0.8 | 1.5 | 3.5 | 4.5 | 1.8 |
| 135.9 to 138.5 | 0.0 | 0.1 | 0.1 | 0.3 | 0.4 | 0.2 |
| 138.5 to 141.1 | 0.1 | 0.8 | 1.6 | 3.6 | 4.8 | 1.9 |

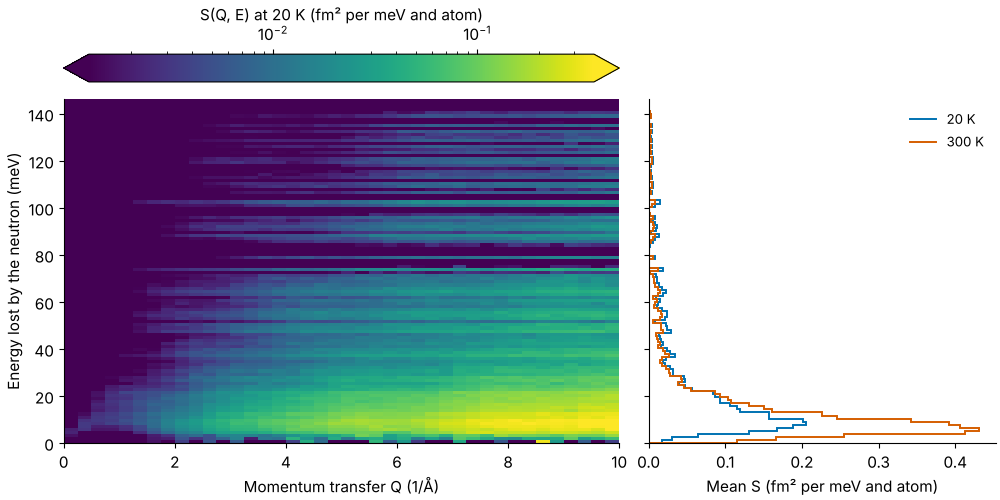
The coherent one-phonon scattering by a powder of S12 at 20 K (left, on a logarithmic scale), and its mean over Q from 2 to 10 1/Å at two temperatures (right). The speckle comes from sampling 100 vectors in each shell of Q.

These are the peaks of the mean spectrum at 20 K. A peak is a bin, 1.31 meV wide, that stands over three combined standard errors above the dip between it and any higher one. The search starts after the first bin that lies wholly above 0.1 THz, and at most the ten highest are listed.

| Energy (meV) | THz | S (fm² per meV and atom) | Standard error of S over ten batches of directions |
| --- | --- | --- | --- |
| 8.5 | 2.05 | 0.2047 | ±0.0021 |
| 26.8 | 6.47 | 0.0469 | ±0.0009 |
| 37.2 | 9.00 | 0.0339 | ±0.0005 |
| 42.5 | 10.27 | 0.0185 | ±0.0002 |
| 47.7 | 11.53 | 0.0293 | ±0.0002 |
| 54.2 | 13.11 | 0.0245 | ±0.0005 |
| 60.7 | 14.69 | 0.0150 | ±0.0002 |
| 64.7 | 15.63 | 0.0227 | ±0.0004 |
| 73.8 | 17.85 | 0.0187 | ±0.0005 |
| 102.5 | 24.79 | 0.0152 | ±0.0001 |

## Limits

As a test, six supercells were drawn from the harmonic phonons' own distribution of displacements, with zero-point motion. This is the rms force that the harmonic constants miss in them, as a share of the whole, at the first of 100, 300 and 600 K where it passes 40%. The test's supercell is smaller than the phonons', and has harmonic constants of its own. A large share need not shift an element's mean frequency much.

| T (K) | All atoms of S12 | O | Si | Cu | Se | Sr |
| --- | --- | --- | --- | --- | --- | --- |
| 600 | 35% | 36% | 25% | 43% | 35% | 43% |

The bars cover the sampling alone. Incoherent scattering, absorption, scattering by several phonons and the modes' widths are left out, as is which Q and E an instrument can reach. For Cu in S12 43% of the rms force isn't harmonic at 600 K, so that element's motion is rough from there. No separate long-range electric term is added to the phonons, so the splitting of longitudinal from transverse optical modes is missing at Γ and rough near it.
